# Piezoelectricity, polarisation and second harmonics: Ca5Mg4H14S2, polymorph F1

The nominal charges in Ca5Mg4H14S2 are Ca +2, Mg +2, H -1 and S -2.

The state of this polymorph that was run is F1-1.

## Strained cells

The point group 1 has no inversion centre, so a strain can polarise the crystal. The relaxed cell was strained in each of the six ways, in both senses, with the atoms held at their fractional places. Each cell gave its polarisation as a Berry phase, its stress and its forces, in r²SCAN+rVV10 in our DFT code, on a mesh of 4×3×3 k-points. Shears are engineering strains, and a positive stress is a tension. The phases are along the cell's three vectors, in cycles, and only their changes mean anything. For each cell our DFT code printed the axis, the mesh, and the electronic, ionic and total phases, and returned the stress in GPa, as xx, yy, zz, yz, xz and xy, and the forces in eV/Å:

```
strain xx +1%
b1 4×3×3 0.97255969 115.61143534 116.58399502
b2 4×3×3 -0.03978249 103.56808219 103.52829970
b3 4×3×3 -0.53978462 128.65528666 128.11550204
stress 1.2547 0.2971 0.2768 0.0064 -0.0003 -0.0013
H1 -0.00068 0.00463 0.00471
H2 -0.00018 -0.01035 -0.00948
H3 0.00007 0.00868 0.00620
H4 -0.00366 -0.00351 -0.00486
H5 -0.00164 -0.00089 0.00225
H6 0.00218 -0.00207 -0.00601
H7 0.00127 -0.00515 -0.01732
H8 0.00058 -0.00437 -0.00103
H9 -0.00497 0.00633 0.00411
H10 0.02615 -0.00784 -0.00390
H11 -0.00120 -0.00070 0.00722
H12 0.00033 0.00959 0.00848
H13 -0.00450 -0.01298 0.00463
H14 -0.02789 0.00073 0.00660
H15 0.00527 -0.00104 0.00438
H16 -0.00017 0.00367 0.00533
H17 0.00076 0.00652 0.00261
H18 0.00425 -0.00401 -0.00471
H19 0.00149 0.00968 0.00260
H20 -0.00149 -0.00272 -0.00827
H21 -0.00203 -0.01651 0.00576
H22 -0.02674 -0.00886 -0.00420
H23 -0.00106 -0.00196 -0.00197
H24 -0.00023 0.00035 -0.00430
H25 0.00355 -0.00365 0.00339
H26 -0.00023 0.00802 0.00663
H27 0.00532 -0.00936 0.00422
H28 0.02825 0.00080 0.00680
Mg1 -0.00118 -0.01611 -0.00840
Mg2 -0.01408 0.02436 0.01050
Mg3 0.00369 0.00014 0.00198
Mg4 -0.00354 -0.02551 -0.00142
Mg5 0.00118 0.02292 0.02922
Mg6 0.01506 0.02222 0.00912
Mg7 -0.00393 -0.00112 0.00489
Mg8 -0.00013 -0.00894 0.00850
S1 0.00431 -0.00477 0.00957
S2 0.01001 0.01784 -0.00161
S3 -0.00424 -0.00851 0.00964
S4 -0.00973 0.01264 -0.00304
Ca1 0.00120 0.00612 -0.00910
Ca2 -0.01320 -0.00992 0.01711
Ca3 0.00314 -0.00041 -0.00646
Ca4 0.01389 -0.00793 -0.02466
Ca5 -0.00207 0.01304 -0.01537
Ca6 -0.00204 0.01303 -0.05584
Ca7 0.01273 -0.01014 0.01604
Ca8 -0.00220 -0.00420 0.02505
Ca9 -0.01425 -0.00799 -0.02659
Ca10 0.00261 0.01025 -0.00921

strain xx -1%
b1 4×3×3 0.97243240 115.61143534 116.58386773
b2 4×3×3 -0.03976127 103.56808219 103.52832092
b3 4×3×3 -0.53874029 128.65528666 128.11654638
stress -1.3246 -0.3098 -0.2801 -0.0069 0.0009 0.0011
H1 0.00047 -0.00480 -0.00657
H2 0.00010 0.01269 0.01109
H3 -0.00005 -0.01141 -0.00299
H4 0.00359 0.00378 0.00571
H5 0.00184 0.00019 -0.00412
H6 -0.00282 0.00264 0.00827
H7 -0.00217 0.00436 0.01926
H8 -0.00086 0.00687 -0.00047
H9 0.00542 -0.00696 -0.00240
H10 -0.02741 0.00924 0.00359
H11 0.00071 0.00280 -0.00755
H12 -0.00008 -0.01089 -0.00767
H13 0.00497 0.01716 -0.00548
H14 0.02733 -0.00101 -0.00501
H15 -0.00529 0.00041 -0.00285
H16 0.00024 -0.00440 -0.00682
H17 -0.00037 -0.00885 0.00077
H18 -0.00439 0.00485 0.00465
H19 -0.00127 -0.01056 -0.00524
H20 0.00179 0.00308 0.01111
H21 0.00280 0.01853 -0.00783
H22 0.02800 0.01039 0.00392
H23 0.00139 0.00232 0.00202
H24 -0.00009 0.00070 0.00639
H25 -0.00395 0.00281 -0.00352
H26 0.00016 -0.00914 -0.00371
H27 -0.00613 0.01492 -0.00444
H28 -0.02734 -0.00107 -0.00470
Mg1 0.00066 0.01546 0.00830
Mg2 0.01403 -0.02519 -0.01451
Mg3 -0.00323 0.00027 -0.00117
Mg4 0.00381 0.02165 0.00297
Mg5 -0.00119 -0.02679 -0.03085
Mg6 -0.01483 -0.02392 -0.01078
Mg7 0.00373 -0.00055 -0.00412
Mg8 -0.00014 0.00883 -0.00658
S1 -0.00438 0.00785 -0.01077
S2 -0.01210 -0.02150 0.00067
S3 0.00485 0.00892 -0.01116
S4 0.01191 -0.01464 0.00186
Ca1 -0.00174 -0.00774 0.00626
Ca2 0.01339 0.01228 -0.02250
Ca3 -0.00407 0.00171 0.00769
Ca4 -0.01456 0.00572 0.02227
Ca5 0.00164 -0.01234 0.01855
Ca6 0.00191 -0.01450 0.05506
Ca7 -0.01298 0.01301 -0.01936
Ca8 0.00299 0.00589 -0.02476
Ca9 0.01541 0.00595 0.02416
Ca10 -0.00168 -0.00898 0.01311

strain yy +1%
b1 4×3×3 0.97239777 115.61143534 116.58383311
b2 4×3×3 -0.03941209 103.56808219 103.52867010
b3 4×3×3 -0.53927925 128.65528666 128.11600741
stress 0.3004 1.0109 0.2628 -0.0002 0.0005 -0.0008
H1 -0.00095 -0.02679 0.00013
H2 0.00012 0.00970 -0.00515
H3 -0.00117 -0.01205 0.00165
H4 -0.00056 -0.01166 0.00275
H5 0.00008 0.01158 -0.00464
H6 -0.00228 -0.00326 -0.00261
H7 -0.00220 0.01345 -0.00484
H8 0.00108 0.02739 -0.00728
H9 -0.00035 -0.03079 0.00961
H10 0.00501 -0.01693 0.00423
H11 -0.00075 0.02367 -0.01399
H12 -0.00020 -0.00139 0.00141
H13 -0.00039 0.00142 -0.00531
H14 -0.00112 -0.02363 0.01382
H15 -0.00011 -0.01553 0.00305
H16 0.00092 -0.02535 0.00081
H17 0.00156 -0.01433 0.00080
H18 0.00059 -0.00710 0.00110
H19 -0.00009 -0.00368 -0.00569
H20 0.00218 -0.00336 -0.00288
H21 0.00214 0.01127 0.00216
H22 -0.00475 -0.01682 0.00545
H23 0.00323 0.01223 0.01111
H24 0.00006 0.01075 0.00116
H25 -0.00194 0.00768 0.00797
H26 0.00026 0.00108 0.00280
H27 0.00051 -0.00163 -0.00382
H28 0.00172 -0.02323 0.01428
Mg1 -0.00001 0.00052 -0.01609
Mg2 0.00334 0.02064 0.01968
Mg3 0.00385 0.00137 0.00953
Mg4 -0.00115 0.03083 -0.01101
Mg5 -0.00032 0.00269 -0.01624
Mg6 -0.00394 0.00183 0.02248
Mg7 -0.00404 -0.00560 0.00485
Mg8 -0.00101 0.03668 0.01020
S1 0.00012 -0.02483 0.02399
S2 0.00617 0.03502 -0.01371
S3 -0.00001 -0.02750 0.02438
S4 -0.00513 0.02596 -0.01718
Ca1 0.00155 -0.02341 -0.01410
Ca2 -0.00337 0.00303 -0.02361
Ca3 0.00018 -0.01218 -0.00351
Ca4 0.00817 0.03970 -0.00940
Ca5 -0.00205 -0.00720 0.01267
Ca6 -0.00155 -0.01962 -0.00027
Ca7 0.00318 0.00881 -0.02380
Ca8 -0.00022 -0.01602 -0.01262
Ca9 -0.00846 0.04392 -0.01203
Ca10 0.00209 -0.00731 0.01752

strain yy -1%
b1 4×3×3 0.97260595 115.61143534 116.58404129
b2 4×3×3 -0.04019070 103.56808219 103.52789149
b3 4×3×3 -0.53924070 128.65528666 128.11604597
stress -0.3062 -1.0647 -0.2655 -0.0004 0.0001 0.0007
H1 0.00085 0.03048 -0.00127
H2 -0.00019 -0.01193 0.00521
H3 0.00117 0.01243 0.00065
H4 0.00026 0.00868 -0.00268
H5 0.00002 -0.00975 0.00297
H6 0.00180 0.00120 0.00436
H7 0.00143 -0.01709 0.00436
H8 -0.00141 -0.02887 0.00775
H9 0.00019 0.03136 -0.00894
H10 -0.00437 0.01639 -0.00502
H11 0.00021 -0.02411 0.01514
H12 0.00046 0.00445 0.00049
H13 0.00028 0.00010 0.00494
H14 -0.00071 0.02804 -0.01258
H15 0.00069 0.01528 -0.00203
H16 -0.00098 0.02839 -0.00156
H17 -0.00114 0.01374 0.00227
H18 -0.00050 0.00441 -0.00182
H19 0.00039 0.00596 0.00343
H20 -0.00205 0.00102 0.00513
H21 -0.00159 -0.01286 -0.00428
H22 0.00408 0.01648 -0.00635
H23 -0.00339 -0.00947 -0.01102
H24 -0.00038 -0.01201 -0.00019
H25 0.00210 -0.00629 -0.00809
H26 -0.00035 0.00222 0.00091
H27 -0.00071 0.00479 0.00420
H28 0.00043 0.02756 -0.01253
Mg1 -0.00058 0.00268 0.01621
Mg2 -0.00396 -0.02245 -0.02412
Mg3 -0.00372 -0.00113 -0.00908
Mg4 0.00144 -0.03839 0.01408
Mg5 0.00042 -0.00283 0.01802
Mg6 0.00494 -0.00220 -0.02476
Mg7 0.00417 0.00431 -0.00425
Mg8 0.00069 -0.03949 -0.00771
S1 -0.00016 0.02949 -0.02694
S2 -0.00811 -0.03962 0.01506
S3 0.00063 0.02942 -0.02779
S4 0.00700 -0.02891 0.01860
Ca1 -0.00226 0.02489 0.01072
Ca2 0.00272 -0.00418 0.02020
Ca3 -0.00099 0.01277 0.00653
Ca4 -0.00976 -0.04439 0.00603
Ca5 0.00187 0.01050 -0.01219
Ca6 0.00151 0.02056 -0.00344
Ca7 -0.00256 -0.00996 0.02251
Ca8 0.00091 0.01596 0.01621
Ca9 0.01056 -0.04876 0.00867
Ca10 -0.00136 0.01114 -0.01627

strain zz +1%
b1 4×3×3 0.97239659 115.61143534 116.58383192
b2 4×3×3 -0.03929551 103.56808219 103.52878668
b3 4×3×3 -0.53934075 128.65528666 128.11594591
stress 0.2789 0.2628 1.1456 -0.0290 -0.0012 -0.0002
H1 -0.00217 -0.00130 -0.01063
H2 0.00007 0.00972 0.01129
H3 0.00040 -0.00664 0.00136
H4 0.00228 0.00280 0.03032
H5 0.00026 0.01385 -0.03840
H6 0.00098 0.00473 0.04089
H7 0.00142 -0.00531 0.00276
H8 -0.00225 0.00457 -0.00096
H9 -0.00111 -0.02847 0.01070
H10 -0.00033 -0.00874 -0.00128
H11 0.00143 -0.00158 -0.00612
H12 0.00032 0.00625 -0.01190
H13 0.00182 0.02034 -0.04014
H14 -0.01798 0.00096 -0.02022
H15 0.00137 -0.03004 0.02033
H16 0.00203 -0.00091 -0.01209
H17 -0.00050 -0.02261 0.01868
H18 -0.00238 0.00189 0.02954
H19 0.00009 0.00251 -0.02436
H20 -0.00112 0.00270 0.04008
H21 -0.00147 -0.00068 0.01526
H22 0.00045 -0.01015 0.00194
H23 -0.00357 -0.00672 0.02490
H24 -0.00012 0.01069 -0.00429
H25 0.00265 0.00045 0.00565
H26 -0.00035 0.00562 -0.01350
H27 -0.00243 0.01858 -0.04080
H28 0.01772 0.00050 -0.01884
Mg1 0.00013 -0.01173 -0.02480
Mg2 -0.00238 0.01020 -0.00422
Mg3 -0.00304 -0.00111 -0.02049
Mg4 0.00440 0.02020 0.03559
Mg5 -0.00063 -0.01648 -0.00398
Mg6 0.00195 0.01526 -0.00883
Mg7 0.00327 0.00057 -0.01425
Mg8 -0.00340 0.02603 0.02756
S1 0.00114 0.01523 -0.00360
S2 -0.00122 -0.01387 0.02424
S3 -0.00072 0.01305 -0.00408
S4 0.00204 -0.00012 -0.01602
Ca1 -0.00266 -0.00399 0.02470
Ca2 -0.00439 -0.00428 -0.05997
Ca3 -0.00130 -0.00898 0.00993
Ca4 -0.00421 -0.00831 0.04977
Ca5 0.00262 -0.01073 0.01193
Ca6 0.00337 -0.00651 0.00607
Ca7 0.00409 0.00585 -0.05869
Ca8 0.00112 0.01512 -0.04119
Ca9 0.00446 -0.00905 0.05212
Ca10 -0.00214 -0.00931 0.00806

strain zz -1%
b1 4×3×3 0.97257609 115.61143534 116.58401142
b2 4×3×3 -0.04022975 103.56808219 103.52785244
b3 4×3×3 -0.53913227 128.65528666 128.11615439
stress -0.2779 -0.2655 -1.2289 0.0395 0.0018 0.0000
H1 0.00236 0.00098 0.01350
H2 -0.00016 -0.00764 -0.01471
H3 -0.00041 0.00732 0.00145
H4 -0.00272 -0.00359 -0.03591
H5 -0.00016 -0.01511 0.04121
H6 -0.00146 -0.00517 -0.04491
H7 -0.00212 0.00327 -0.00309
H8 0.00202 -0.00341 0.00030
H9 0.00113 0.03081 -0.00921
H10 0.00110 0.00860 -0.00213
H11 -0.00199 0.00202 0.00627
H12 -0.00003 -0.00610 0.01858
H13 -0.00186 -0.02127 0.04388
H14 0.01854 -0.00141 0.02294
H15 -0.00110 0.03285 -0.02026
H16 -0.00234 -0.00001 0.01536
H17 0.00094 0.02405 -0.01756
H18 0.00260 -0.00213 -0.03594
H19 0.00022 -0.00282 0.02684
H20 0.00124 -0.00338 -0.04342
H21 0.00199 0.00027 -0.01697
H22 -0.00124 0.01022 -0.00568
H23 0.00368 0.01016 -0.02765
H24 -0.00018 -0.01194 0.00800
H25 -0.00263 0.00124 -0.00775
H26 0.00024 -0.00529 0.02191
H27 0.00217 -0.01771 0.04605
H28 -0.01789 -0.00094 0.02199
Mg1 -0.00075 0.01181 0.02307
Mg2 0.00141 -0.00903 0.00259
Mg3 0.00359 0.00177 0.02292
Mg4 -0.00454 -0.02506 -0.03614
Mg5 0.00076 0.01568 0.00355
Mg6 -0.00071 -0.01550 0.01023
Mg7 -0.00356 -0.00209 0.01623
Mg8 0.00341 -0.02670 -0.02664
S1 -0.00119 -0.01359 0.00283
S2 -0.00031 0.01242 -0.02693
S3 0.00132 -0.01418 0.00289
S4 -0.00057 -0.00136 0.01723
Ca1 0.00204 0.00169 -0.02985
Ca2 0.00432 0.00625 0.06020
Ca3 0.00048 0.01194 -0.01370
Ca4 0.00469 0.00560 -0.05605
Ca5 -0.00332 0.01188 -0.00928
Ca6 -0.00357 0.00571 -0.01063
Ca7 -0.00398 -0.00379 0.06098
Ca8 -0.00038 -0.01485 0.04634
Ca9 -0.00446 0.00659 -0.05869
Ca10 0.00338 0.01097 -0.00435

strain yz +2%
b1 4×3×3 0.97233181 115.61143534 116.58376714
b2 4×3×3 -0.04076440 103.56808219 103.52731779
b3 4×3×3 -0.53744071 128.65528666 128.11784596
stress 0.0101 -0.0124 -0.0842 0.8996 0.0000 -0.0015
H1 -0.00384 0.00847 -0.00771
H2 -0.00041 0.00227 0.00346
H3 0.00189 -0.00120 -0.02550
H4 -0.00109 0.01441 -0.00689
H5 -0.00140 -0.01194 0.03738
H6 0.00006 -0.00920 0.01650
H7 -0.00483 0.00356 0.01581
H8 -0.00283 -0.02441 0.00784
H9 -0.00497 0.01544 -0.05534
H10 0.00934 0.01047 -0.03243
H11 0.00454 -0.02836 0.00036
H12 -0.00099 -0.01105 0.01472
H13 -0.00221 -0.02537 0.03342
H14 0.01722 0.01066 0.00444
H15 0.00584 0.01123 -0.06246
H16 0.00419 0.01000 -0.00735
H17 -0.00169 -0.00074 -0.06377
H18 0.00112 0.01329 -0.00691
H19 0.00099 -0.00791 -0.00361
H20 -0.00020 -0.00525 0.01445
H21 0.00290 0.02721 0.01554
H22 -0.00872 0.01013 -0.03474
H23 -0.00648 0.04002 -0.01997
H24 -0.00014 -0.01960 0.02650
H25 0.00638 0.03200 -0.00982
H26 0.00087 -0.00728 0.00217
H27 0.00216 -0.01398 0.02499
H28 -0.01676 0.01157 0.00227
Mg1 -0.00094 -0.03438 -0.00292
Mg2 -0.00665 0.03317 0.00845
Mg3 -0.00457 0.00390 0.00764
Mg4 -0.00742 -0.04600 0.04428
Mg5 0.00165 -0.04245 -0.02016
Mg6 0.00676 0.03432 0.02343
Mg7 0.00485 -0.00532 0.00677
Mg8 0.00398 0.00860 0.04257
S1 -0.00179 0.05419 0.02213
S2 0.01107 -0.01760 -0.02800
S3 0.00184 0.05342 0.02411
S4 -0.01005 -0.02181 -0.00369
Ca1 -0.00180 0.00282 0.01004
Ca2 0.00252 -0.04205 -0.00665
Ca3 -0.00254 -0.02107 -0.03042
Ca4 0.00905 -0.00774 -0.01620
Ca5 -0.00715 0.02472 -0.00500
Ca6 0.00169 0.02440 0.02229
Ca7 -0.00324 -0.04198 0.01540
Ca8 0.00326 -0.03765 0.02243
Ca9 -0.00890 -0.01362 -0.01636
Ca10 0.00742 0.03768 -0.00371

strain yz -2%
b1 4×3×3 0.97264881 115.61143534 116.58408414
b2 4×3×3 -0.03884880 103.56808219 103.52923339
b3 4×3×3 -0.54098240 128.65528666 128.11430427
stress -0.0163 -0.0131 0.0525 -0.8811 0.0009 0.0013
H1 0.00425 -0.00774 0.00619
H2 0.00030 -0.00061 -0.00296
H3 -0.00182 0.00605 0.02925
H4 0.00044 -0.01530 0.00697
H5 0.00151 0.01105 -0.03664
H6 -0.00016 0.00894 -0.01443
H7 0.00374 -0.00721 -0.01820
H8 0.00276 0.02357 -0.00666
H9 0.00553 -0.00769 0.05387
H10 -0.00866 -0.01072 0.03233
H11 -0.00507 0.02559 0.00272
H12 0.00115 0.01184 -0.01306
H13 0.00241 0.02354 -0.03489
H14 -0.01768 -0.01178 -0.00305
H15 -0.00586 -0.00518 0.06214
H16 -0.00475 -0.00982 0.00611
H17 0.00209 0.00499 0.06759
H18 -0.00069 -0.01375 0.00621
H19 -0.00066 0.00829 0.00128
H20 0.00000 0.00473 -0.01233
H21 -0.00202 -0.02966 -0.01906
H22 0.00802 -0.01037 0.03444
H23 0.00666 -0.03598 0.02103
H24 -0.00018 0.01589 -0.02597
H25 -0.00657 -0.02833 0.01158
H26 -0.00086 0.00756 0.00233
H27 -0.00259 0.01446 -0.02700
H28 0.01768 -0.01259 -0.00039
Mg1 0.00030 0.03218 0.00515
Mg2 0.00559 -0.03334 -0.01687
Mg3 0.00512 -0.00347 -0.00719
Mg4 0.00719 0.03592 -0.03998
Mg5 -0.00150 0.04353 0.02497
Mg6 -0.00548 -0.03611 -0.02766
Mg7 -0.00514 0.00381 -0.00599
Mg8 -0.00382 -0.01245 -0.04085
S1 0.00155 -0.05616 -0.02578
S2 -0.01341 0.01741 0.02777
S3 -0.00102 -0.05762 -0.02784
S4 0.01218 0.02305 0.00401
Ca1 0.00108 -0.00614 -0.01181
Ca2 -0.00301 0.04801 0.00861
Ca3 0.00183 0.02658 0.03101
Ca4 -0.00988 0.00347 0.01299
Ca5 0.00649 -0.02464 0.00238
Ca6 -0.00192 -0.02516 -0.02752
Ca7 0.00367 0.04796 -0.01128
Ca8 -0.00258 0.04146 -0.01834
Ca9 0.01018 0.00963 0.01291
Ca10 -0.00638 -0.03761 0.00186

strain xz +2%
b1 4×3×3 0.97043573 115.61143534 116.58187107
b2 4×3×3 -0.03980776 103.56808219 103.52827443
b3 4×3×3 -0.53911143 128.65528666 128.11617524
stress -0.0138 -0.0044 -0.0193 -0.0034 0.9082 0.0074
H1 0.01830 -0.00541 -0.00144
H2 -0.02614 0.00157 0.00254
H3 -0.00216 0.00092 0.00198
H4 0.00357 0.00077 -0.00003
H5 0.00327 -0.00206 -0.00208
H6 0.00398 0.00405 0.00189
H7 -0.03347 -0.00565 0.00153
H8 0.00421 0.00074 -0.00585
H9 -0.00447 0.00379 -0.01156
H10 0.00812 0.00231 0.00761
H11 0.01533 0.00385 0.00313
H12 0.00892 -0.00044 0.00027
H13 -0.00861 0.00427 -0.00445
H14 0.01382 0.01304 -0.05384
H15 -0.00085 -0.00172 0.01227
H16 0.01933 0.00279 -0.00464
H17 0.01455 -0.00172 -0.00056
H18 0.00323 -0.00045 0.00132
H19 0.00704 0.00097 -0.00114
H20 0.00237 -0.00312 0.00203
H21 0.02510 0.00247 -0.00198
H22 0.00784 -0.00300 -0.00711
H23 0.00491 0.00020 -0.00573
H24 -0.02234 0.00033 0.00091
H25 0.01308 0.00172 0.00505
H26 0.00889 -0.00078 0.00102
H27 -0.00508 -0.00075 0.00245
H28 0.00969 -0.01495 0.05520
Mg1 -0.02425 -0.00006 0.00188
Mg2 0.02459 -0.00005 -0.00307
Mg3 -0.00037 -0.00401 -0.00463
Mg4 0.01390 -0.01065 0.00440
Mg5 0.04988 0.00006 -0.00314
Mg6 0.01440 0.00066 0.00113
Mg7 0.00145 0.00342 0.00555
Mg8 0.02927 0.00410 -0.00406
S1 0.01759 -0.00198 -0.00134
S2 0.00379 0.01197 -0.00451
S3 0.01728 -0.00281 0.00449
S4 -0.00535 -0.00877 0.00064
Ca1 0.00315 -0.00029 -0.00610
Ca2 0.02473 -0.00081 -0.00951
Ca3 -0.02023 0.00212 0.00244
Ca4 -0.05440 0.00736 0.01072
Ca5 -0.04574 -0.00735 0.01166
Ca6 -0.10302 0.00382 0.00654
Ca7 0.02070 -0.00197 0.00943
Ca8 0.02898 0.00021 0.00030
Ca9 -0.05375 -0.01025 -0.01119
Ca10 -0.03503 0.01160 -0.01063

strain xz -2%
b1 4×3×3 0.97452593 115.61143534 116.58596126
b2 4×3×3 -0.03976253 103.56808219 103.52831966
b3 4×3×3 -0.53927148 128.65528666 128.11601519
stress -0.0114 -0.0053 -0.0132 -0.0025 -0.9074 -0.0075
H1 -0.01704 0.00376 -0.00387
H2 0.02607 0.00135 0.00152
H3 0.00216 -0.00155 -0.00058
H4 -0.00447 -0.00111 0.00132
H5 -0.00301 0.00141 -0.00104
H6 -0.00456 -0.00362 0.00111
H7 0.03264 0.00400 -0.00059
H8 -0.00447 0.00166 0.00339
H9 0.00428 -0.00359 0.01213
H10 -0.00788 -0.00294 -0.00719
H11 -0.01573 -0.00309 -0.00396
H12 -0.00878 -0.00074 0.00047
H13 0.00801 -0.00257 0.00340
H14 -0.00978 -0.01536 0.05723
H15 0.00135 0.00211 -0.01153
H16 -0.02063 -0.00497 -0.00024
H17 -0.01407 0.00102 0.00310
H18 -0.00257 0.00076 -0.00100
H19 -0.00682 -0.00222 -0.00251
H20 -0.00217 0.00343 0.00143
H21 -0.02456 -0.00163 0.00035
H22 -0.00808 0.00254 0.00772
H23 -0.00441 0.00216 0.00587
H24 0.02198 0.00078 0.00023
H25 -0.01352 -0.00065 -0.00528
H26 -0.00889 -0.00004 0.00147
H27 0.00537 0.00408 -0.00306
H28 -0.01352 0.01273 -0.05130
Mg1 0.02373 0.00092 0.00056
Mg2 -0.02457 0.00150 0.00153
Mg3 0.00103 0.00459 0.00582
Mg4 -0.01404 0.00689 -0.00540
Mg5 -0.04984 -0.00429 -0.00187
Mg6 -0.01407 -0.00029 -0.00031
Mg7 -0.00185 -0.00481 -0.00480
Mg8 -0.02917 -0.00500 0.00407
S1 -0.01866 -0.00119 0.00484
S2 -0.00542 -0.01095 -0.00175
S3 -0.01565 -0.00283 -0.00092
S4 0.00687 0.01067 -0.00463
Ca1 -0.00315 0.00560 -0.00223
Ca2 -0.02447 -0.00082 0.00857
Ca3 0.01928 -0.00021 0.00146
Ca4 0.05020 -0.01040 -0.01103
Ca5 0.04423 0.01112 -0.01184
Ca6 0.10241 0.00009 -0.00569
Ca7 -0.02101 0.00041 -0.00713
Ca8 -0.02810 0.00101 -0.00015
Ca9 0.05837 0.00740 0.01081
Ca10 0.03700 -0.00709 0.01126

strain xy +2%
b1 4×3×3 0.97345676 115.61143534 116.58489209
b2 4×3×3 -0.03988421 103.56808219 103.52819798
b3 4×3×3 -0.53926860 128.65528666 128.11601806
stress -0.0343 -0.0287 -0.0054 -0.0002 0.0078 0.9729
H1 -0.01158 -0.00104 -0.00798
H2 -0.02565 0.00144 0.00078
H3 0.00968 -0.00391 0.00237
H4 -0.00367 -0.00021 -0.00275
H5 0.01892 -0.00195 -0.00274
H6 0.00000 -0.00212 0.00200
H7 0.00472 -0.00332 -0.00220
H8 -0.01248 0.00598 -0.00226
H9 0.00047 -0.00912 0.00672
H10 -0.02369 0.01225 -0.00203
H11 -0.00286 -0.00063 0.00399
H12 0.02630 -0.00225 -0.00030
H13 -0.03366 -0.00172 0.00748
H14 -0.01069 -0.01294 0.02323
H15 -0.00431 0.00392 -0.00454
H16 -0.01025 0.00181 0.00730
H17 0.00608 0.00036 0.00208
H18 -0.00416 0.00207 0.00207
H19 0.03435 0.00024 -0.00058
H20 -0.00144 0.00363 0.00152
H21 -0.02069 0.00276 -0.00049
H22 -0.02629 -0.00990 0.00072
H23 -0.01953 0.00246 -0.00040
H24 -0.00659 0.00372 0.00080
H25 -0.02461 0.00023 0.00125
H26 0.01669 0.00066 0.00311
H27 -0.03039 0.00642 -0.00722
H28 -0.01040 0.01299 -0.02039
Mg1 -0.02684 -0.00015 -0.00068
Mg2 0.06241 0.00671 -0.00463
Mg3 0.00000 0.00642 -0.00228
Mg4 -0.02532 -0.00656 -0.00757
Mg5 0.05504 -0.00313 0.00142
Mg6 0.05753 -0.01011 -0.00004
Mg7 -0.00253 -0.00766 0.00243
Mg8 -0.00206 0.00034 0.00246
S1 -0.00653 0.00470 0.00244
S2 0.03527 0.01436 0.01629
S3 -0.01192 -0.00009 -0.00878
S4 0.02431 -0.01975 -0.01313
Ca1 0.03579 0.00189 -0.00285
Ca2 -0.02546 0.00309 -0.00224
Ca3 -0.02286 0.00725 -0.00069
Ca4 0.00197 0.00397 0.02042
Ca5 0.00752 -0.00934 0.00007
Ca6 0.04840 -0.00116 0.00530
Ca7 -0.02368 0.00221 -0.00488
Ca8 -0.02094 -0.00137 -0.00089
Ca9 -0.00045 -0.01171 -0.02036
Ca10 0.00607 0.00833 0.00647

strain xy -2%
b1 4×3×3 0.97156248 115.61143534 116.58299781
b2 4×3×3 -0.03976167 103.56808219 103.52832052
b3 4×3×3 -0.53923699 128.65528666 128.11604967
stress -0.0295 -0.0258 -0.0051 0.0025 -0.0070 -0.9730
H1 0.01098 0.00206 0.00698
H2 0.02559 -0.00008 0.00128
H3 -0.00976 -0.00036 0.00196
H4 0.00407 0.00134 0.00248
H5 -0.01871 0.00066 0.00065
H6 -0.00065 0.00349 0.00087
H7 -0.00549 0.00132 0.00203
H8 0.01212 -0.00273 0.00110
H9 -0.00045 0.00632 -0.00564
H10 0.02320 -0.00984 0.00067
H11 0.00241 0.00528 -0.00338
H12 -0.02606 0.00071 0.00207
H13 0.03339 0.00645 -0.00788
H14 0.01002 0.01152 -0.02148
H15 0.00461 -0.00659 0.00532
H16 0.01068 -0.00142 -0.00789
H17 -0.00573 -0.00484 0.00253
H18 0.00351 -0.00047 -0.00330
H19 -0.03408 -0.00149 -0.00227
H20 0.00175 -0.00264 0.00191
H21 0.02114 -0.00256 -0.00153
H22 0.02668 0.01227 -0.00198
H23 0.01908 -0.00258 0.00089
H24 0.00630 0.00235 0.00105
H25 0.02487 -0.00132 -0.00118
H26 -0.01676 -0.00193 0.00092
H27 0.03016 -0.00105 0.00735
H28 0.01160 -0.01448 0.02269
Mg1 0.02623 -0.00088 0.00216
Mg2 -0.06427 -0.00864 -0.00056
Mg3 0.00006 -0.00613 0.00215
Mg4 0.02641 0.00271 0.00746
Mg5 -0.05494 -0.00040 -0.00198
Mg6 -0.05538 0.00741 -0.00314
Mg7 0.00276 0.00631 -0.00234
Mg8 0.00148 -0.00184 -0.00352
S1 0.00667 0.00117 -0.00798
S2 -0.03864 -0.02392 -0.01494
S3 0.01230 0.00417 0.00272
S4 -0.02102 0.01358 0.01418
Ca1 -0.03652 -0.00181 0.00483
Ca2 0.02617 0.00326 -0.00496
Ca3 0.02188 -0.00202 -0.00159
Ca4 0.00091 -0.01007 -0.02055
Ca5 -0.00734 0.00796 0.00542
Ca6 -0.04837 0.00089 -0.00174
Ca7 0.02299 0.00464 -0.00045
Ca8 0.02186 0.00766 -0.00105
Ca9 -0.00194 0.00564 0.02011
Ca10 -0.00580 -0.00902 -0.00064
```

A change of one cycle is a polarisation of one electron's charge times that vector over the volume. For the strain yz the phases change by -0.00032, -0.00192, 0.00354 over 4%. Multiplying by the unstrained vectors, dividing by 611.05 Å³ and by the strain, and taking 1 e/Å² as 16.022 C/m² gives 0.000, -0.006, 0.022 C/m² along x, y and z. Here and below a 3×6 matrix has the polarisation along x, y and z as rows and the strains xx, yy, zz, yz, xz and xy as columns. With the atoms held, and averaged over the symmetry, the piezoelectric tensor e in C/m² is:

```
-0.001   0.000   0.000   0.000  -0.019   0.009
-0.003   0.009   0.010  -0.006   0.000  -0.001
-0.013   0.000  -0.003   0.022   0.001   0.000
```

Real atoms don't stay put. The strain's forces on them, Λ, shift them by Φ⁻¹Λ, where Φ is the force constants, and the Born charges turn those shifts into a polarisation. The shifts, in Å for a strain of 1, are the following for one atom of each site, along x, y and z:

| Site | xx | yy | zz | yz | xz | xy |
| --- | --- | --- | --- | --- | --- | --- |
| H1 | 0.00 0.47 -0.06 | 0.17 -0.94 -0.14 | -0.16 -0.08 0.66 | -0.15 0.30 -0.34 | 0.74 -0.05 0.45 | -0.59 -0.26 -0.26 |
| H2 | -0.15 -1.50 0.36 | 0.00 0.48 0.08 | 0.10 0.09 0.60 | 0.04 -0.61 -0.39 | 0.14 0.03 0.05 | -1.45 0.17 0.15 |
| H3 | -0.16 0.11 0.53 | -0.13 -0.35 -0.33 | -0.10 -0.15 -0.71 | 0.10 -0.87 -0.51 | 0.21 0.03 -0.01 | -0.38 -0.01 -0.07 |
| H4 | -0.13 0.07 -0.09 | -0.08 -0.45 0.16 | 0.17 -0.15 0.68 | -0.06 0.67 -0.08 | 0.19 -0.07 0.05 | 0.01 0.04 -0.17 |
| H5 | -0.23 0.03 0.25 | 0.00 0.28 0.40 | -0.10 -0.45 -0.95 | 0.09 0.57 -0.14 | 0.74 -0.05 -0.01 | 0.33 -0.08 0.04 |
| H6 | 0.85 0.29 -0.02 | 0.09 -0.20 -0.24 | 0.15 -0.07 1.22 | 0.42 -0.98 0.69 | 0.35 0.17 0.11 | -0.02 -0.11 -0.03 |
| H7 | 0.07 -0.10 -2.08 | -0.06 1.04 -0.66 | -0.04 -0.13 0.60 | -0.06 0.36 0.59 | 0.28 -0.30 0.06 | 0.61 -0.21 0.31 |
| H8 | 0.45 -0.29 -0.89 | 0.01 0.27 -0.93 | -0.26 -0.39 -0.89 | -0.10 1.44 3.24 | -0.11 -0.11 -0.40 | 0.27 -0.37 -0.74 |
| H9 | -1.16 0.56 0.63 | 0.03 -0.44 -0.10 | 0.11 -0.63 0.47 | -0.42 0.21 -0.15 | 0.05 -0.11 0.14 | 0.42 0.07 0.06 |
| H10 | 0.77 -0.28 -0.35 | -0.11 -1.79 0.27 | -0.24 -1.46 -0.63 | 1.23 1.37 -1.33 | 0.32 -1.06 0.03 | -0.06 0.94 -0.42 |
| H11 | -0.43 1.15 1.45 | 0.03 0.10 -1.23 | 0.28 -1.20 -1.75 | 0.10 -0.81 -1.41 | 0.34 -0.01 0.08 | -0.01 0.56 1.00 |
| H12 | -0.09 0.56 0.00 | 0.02 -0.15 0.15 | 0.12 1.11 -0.33 | -0.03 -0.96 -0.01 | -0.63 0.10 -0.02 | 0.45 0.07 0.20 |
| H13 | -0.25 -0.36 0.29 | -0.12 0.20 0.02 | 0.08 0.27 -0.67 | -0.14 -0.55 -0.10 | -0.85 0.28 -0.32 | -0.09 -0.15 0.58 |
| H14 | -1.76 -0.63 0.24 | -0.35 -0.63 -0.03 | -0.70 -0.83 -1.20 | 0.72 -0.08 0.25 | 0.41 0.13 -1.75 | -1.60 -0.60 0.82 |
| H15 | 1.28 0.13 0.37 | -0.03 -0.28 -0.04 | -0.13 -0.54 0.59 | 0.42 0.94 -0.09 | 0.26 0.11 -0.10 | 0.02 -0.17 0.04 |
| H16 | -0.18 0.29 0.03 | -0.18 -0.86 -0.14 | 0.23 0.02 0.58 | 0.22 0.43 -0.41 | 0.89 -0.07 -0.43 | -0.44 0.12 0.24 |
| H17 | 0.26 0.28 -0.22 | 0.16 -0.20 -0.07 | 0.00 -0.44 -0.11 | -0.12 -1.01 -1.51 | 0.18 -0.02 -0.01 | 0.59 0.14 0.12 |
| H18 | 0.20 0.14 0.03 | 0.09 -0.22 0.07 | -0.20 -0.17 0.81 | 0.04 0.69 -0.16 | -0.08 0.05 -0.03 | 0.20 0.00 0.15 |
| H19 | 0.22 0.47 -0.12 | 0.06 -0.43 0.39 | 0.01 -0.37 -0.96 | -0.06 0.18 -0.96 | -0.19 0.02 0.06 | 1.10 0.15 0.12 |
| H20 | -0.71 0.17 -0.07 | -0.07 -0.22 -0.25 | -0.19 0.07 1.02 | -0.40 -1.15 0.85 | 0.07 -0.13 -0.14 | 0.41 0.15 0.01 |
| H21 | -0.02 -1.37 3.01 | 0.04 0.68 -0.10 | -0.01 0.65 1.43 | 0.06 1.27 1.46 | 0.66 0.09 0.06 | 0.40 0.06 -0.23 |
| H22 | -0.61 -1.15 -0.15 | 0.22 -1.98 0.55 | 0.13 -1.52 -0.36 | -1.18 1.66 -1.59 | 0.50 0.91 -0.10 | 0.31 -1.16 0.61 |
| H23 | 0.44 0.05 -0.37 | -0.04 0.64 0.37 | -0.61 0.35 0.71 | -0.95 1.00 -0.01 | -0.17 -0.02 -0.09 | 0.09 0.09 -0.07 |
| H24 | -0.07 0.74 -0.84 | 0.03 0.51 0.26 | 0.04 0.20 -0.21 | 0.05 -1.36 -0.20 | -0.69 0.03 0.07 | -0.62 0.14 0.18 |
| H25 | -0.33 -0.10 -0.16 | 0.03 0.45 0.33 | 0.57 0.61 0.16 | 0.86 0.89 0.04 | -0.15 0.10 0.08 | -0.96 -0.31 0.00 |
| H26 | 0.09 0.04 0.26 | -0.01 0.20 0.21 | -0.09 0.81 -0.49 | -0.02 -0.90 0.18 | -0.24 0.00 0.02 | 0.16 0.19 -0.13 |
| H27 | 0.36 -0.18 -0.55 | 0.10 0.08 0.09 | -0.09 0.44 0.10 | 0.08 -0.27 1.04 | -0.80 -0.23 0.38 | -0.14 0.18 -0.91 |
| H28 | 1.45 -0.61 -0.16 | 0.43 -0.80 0.00 | 0.90 -1.04 -0.99 | -0.47 -0.22 0.38 | 0.44 -0.20 1.64 | -1.59 0.70 -1.07 |
| Mg1 | -0.25 -1.33 -0.34 | -0.05 -0.07 -0.01 | 0.03 -0.12 -0.81 | 0.09 -0.82 -0.44 | 0.55 0.00 -0.01 | -1.13 0.01 -0.03 |
| Mg2 | -0.12 1.28 0.07 | 0.07 0.33 0.00 | 0.09 -0.43 0.81 | 0.06 0.27 0.49 | 0.59 -0.03 0.16 | 0.77 0.31 -0.17 |
| Mg3 | -0.06 -0.16 0.04 | -0.03 0.33 0.22 | 0.04 0.89 -0.26 | -0.13 0.10 0.06 | -0.13 -0.05 -0.06 | 0.18 0.01 -0.14 |
| Mg4 | -0.34 -2.01 -1.28 | -0.06 1.41 0.58 | 0.34 1.58 1.58 | 0.06 1.58 1.54 | 0.08 -0.13 0.27 | -0.93 -1.39 -1.24 |
| Mg5 | -0.01 0.64 0.37 | 0.08 0.17 0.16 | -0.06 -0.26 -0.26 | -0.01 -1.74 -1.46 | 1.19 0.10 0.06 | 0.55 0.26 0.20 |
| Mg6 | 0.17 0.60 0.13 | -0.10 0.14 0.04 | -0.10 0.06 0.55 | -0.11 0.30 0.69 | 0.52 0.02 -0.17 | 0.77 -0.11 0.06 |
| Mg7 | 0.12 0.12 0.18 | 0.00 0.20 0.08 | -0.01 1.00 -0.02 | 0.04 -0.04 -0.08 | -0.42 0.13 0.06 | 0.37 -0.06 0.18 |
| Mg8 | -0.03 0.59 0.62 | -0.19 1.33 0.58 | -0.24 0.75 0.61 | -0.01 0.29 0.01 | 0.12 0.19 -0.17 | -0.27 0.31 0.48 |
| S1 | 0.15 -0.04 0.19 | 0.02 -0.40 0.75 | 0.08 0.67 -1.10 | -0.09 0.38 0.29 | -0.41 -0.15 -0.51 | 0.19 0.03 0.33 |
| S2 | 0.24 0.38 -0.06 | -0.01 0.85 -0.39 | 0.00 0.47 0.89 | -0.12 -0.11 -0.11 | -0.17 0.03 -0.12 | 0.62 0.41 0.35 |
| S3 | -0.09 0.01 -0.15 | -0.05 -0.42 0.69 | -0.08 0.54 -0.81 | 0.05 0.20 0.26 | -0.46 0.20 0.42 | 0.15 0.04 -0.40 |
| S4 | -0.15 0.13 0.44 | 0.01 0.57 -0.39 | 0.01 0.65 0.00 | -0.03 -0.07 0.18 | -0.26 0.05 0.17 | 0.41 -0.23 -0.35 |
| Ca1 | 0.05 0.07 -0.26 | 0.00 -0.49 -0.17 | -0.08 -0.45 -0.26 | -0.08 -0.24 0.01 | -0.64 -0.03 -0.06 | 0.07 0.10 -0.11 |
| Ca2 | -0.12 -0.33 0.58 | -0.08 0.26 -0.41 | -0.04 -0.08 -1.34 | 0.12 -1.46 0.21 | 0.21 0.10 -0.28 | -0.14 -0.18 0.51 |
| Ca3 | -0.04 0.30 -0.05 | -0.02 -0.22 -0.44 | 0.00 -0.23 0.74 | -0.01 0.18 -0.42 | 0.17 0.03 0.06 | -0.10 0.00 0.03 |
| Ca4 | 0.09 0.06 -0.72 | 0.16 0.62 -0.01 | -0.05 -0.29 1.46 | 0.12 -0.86 -0.42 | -0.89 0.26 0.39 | -0.14 0.06 -0.06 |
| Ca5 | 0.13 0.46 -0.52 | -0.09 -0.17 0.08 | -0.11 -0.28 -0.38 | 0.00 0.89 -0.29 | -0.39 -0.20 -0.04 | 0.38 -0.08 -0.08 |
| Ca6 | 0.09 0.56 -0.97 | -0.04 -0.11 0.02 | 0.04 -0.34 -0.27 | 0.01 -0.29 -0.37 | -1.91 -0.03 0.09 | 0.80 0.00 0.22 |
| Ca7 | 0.20 -0.02 0.27 | 0.06 0.54 -0.55 | -0.04 0.45 -0.90 | -0.07 -1.23 1.17 | 0.24 -0.07 0.22 | -0.06 0.31 -0.82 |
| Ca8 | 0.10 -0.14 1.19 | 0.03 -0.23 -0.27 | -0.06 0.48 -0.61 | -0.01 0.00 0.26 | 0.32 -0.03 0.04 | 0.07 0.01 0.15 |
| Ca9 | -0.16 -0.07 -0.69 | -0.16 0.71 -0.02 | 0.11 -0.13 1.48 | -0.14 -0.85 -0.46 | -0.88 -0.24 -0.33 | -0.14 0.05 0.10 |
| Ca10 | -0.10 -0.07 -0.37 | 0.11 -0.33 0.33 | 0.14 0.06 -0.48 | 0.00 1.30 -0.45 | -0.31 0.23 -0.05 | 0.19 -0.20 0.24 |

They add this to e, in C/m²:

```
-0.028  -0.024  -0.001   0.002  -0.096   0.043
-0.005   0.325   0.140  -0.216   0.017  -0.069
-0.165  -0.016   0.130  -0.008   0.016  -0.040
```

So the whole tensor is:

```
-0.029  -0.024  -0.001   0.003  -0.115   0.051
-0.008   0.333   0.150  -0.222   0.017  -0.069
-0.177  -0.017   0.127   0.014   0.017  -0.040
```

Its largest entry has a size of 0.33 ± 0.01 C/m². Worked out again, it changes by 0.001 with every frequency raised by 0.09%, as the tests moved the first frozen mode, with its noise added in quadrature. With the field's response in HSE06 instead it is 0.33 C/m², which the error bar leaves out.

The same shifts lower the elastic constants by ΛᵀΦ⁻¹Λ/V, from a mean of 117.2 GPa for C₁₁, C₂₂ and C₃₃ with the atoms held to 97.2. At zero field, in GPa, they are:

```
111.9   30.8   32.9    0.4    0.1   -1.0
 30.8   87.2   21.7    1.8    0.0   -0.1
 32.9   21.7   92.4   -1.3   -0.2    0.5
  0.4    1.8   -1.3   30.3   -0.1    0.6
  0.1    0.0   -0.2   -0.1   36.3    2.3
 -1.0   -0.1    0.5    0.6    2.3   41.3
```

The response to a stress is d = e C⁻¹, in pC/N:

```
-0.21  -0.23   0.10   0.08  -3.26   1.42
-1.56   4.26   1.08  -7.50   0.55  -1.64
-2.25   0.05   2.18   0.59   0.56  -1.10
```

Over all directions, the largest longitudinal coefficient, the charge on two faces for a force across them, is 6.0 ± 0.1 pC/N, along (-0.09, 0.92, -0.38). Worked out again, it changes by 0.02 with every frequency raised by 0.09%, as the tests moved the first frozen mode, with its noise added in quadrature. With the field's response in HSE06 instead it is 6.0 pC/N, which the error bar leaves out. The strained cells' mesh, cutoff and step weren't tested, and aren't in these error bars. In Kelvin's form, which doubles the shear constants, the lowest eigenvalue of the elastic constants is 59.2 GPa.

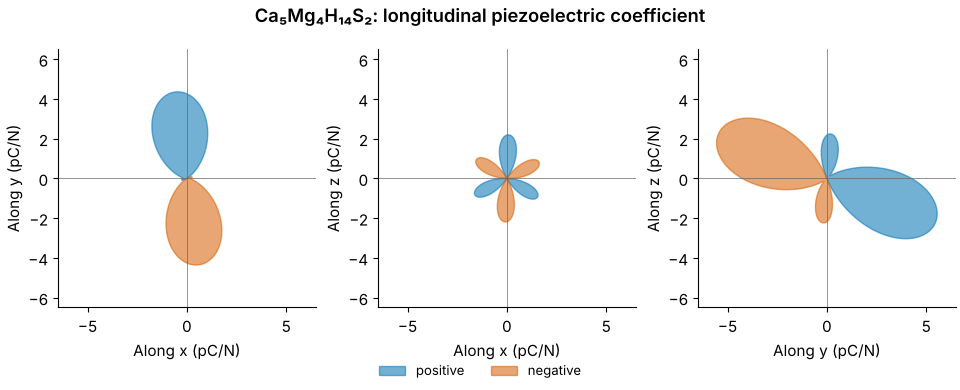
The longitudinal piezoelectric coefficient of polymorph F1 of Ca5Mg4H14S2 in the three Cartesian planes. The distance from the centre is its size along that direction, and the colour its sign. A plane that looks empty has almost none.

## Polarisation

The point group 1 is polar. A polarisation has a meaning only against a non-polar reference, and the nearest centrosymmetric arrangement that was found in this cell needs an atom to move by 1.61 Å, so none is given.

## Second harmonics

Third-order perturbation theory in r²SCAN gives the electrons' static second-order susceptibility, half of which is the second-harmonic tensor. In pm/V, with the harmonic's polarisation as rows and the pump's pairs xx, yy, zz, yz, xz and xy as columns, it returned the susceptibility:

```
 0.0858   0.1246  -0.0649   0.0154   0.4079  -1.0858
-1.0858  -0.4848  -1.5805  -1.5868   0.0154   0.1246
 0.4079  -1.5868   1.1318  -1.5805  -0.0649   0.0154
```

Halved and averaged over the symmetry, that is:

```
 0.043   0.062  -0.032   0.008   0.204  -0.543
-0.543  -0.242  -0.790  -0.793   0.008   0.062
 0.204  -0.793   0.566  -0.790  -0.032   0.008
```

The largest static second-harmonic coefficient is d₂₄ = -0.7934 ± 0.0003 pm/V, and the root mean square for a powder is 0.877. That error bar is the program's own estimate, and leaves out the cutoff and the relaxation's tolerance, which can matter more. These are the limits at long wavelength. The indices' dispersion, which decides whether the phases can be matched, isn't included.

The error bars are numerical, and rounded up. They leave out the functional's own error, which is usually the larger, and all effects of temperature.

These are this log's own runs. The modes and the unstrained crystal's tensors are from those of the earlier logs, whose wall times name their builds.

```
Our DFT code, r²SCAN+rVV10, the stress and forces of a strained cell: 50 atoms (P1 at rest), 4×3×3 k-points, 500 eV, 11 s (median of 12 runs) on one NVIDIA H100 GPU
```

## Limits

All values are at 0 K, for a single domain.
